# Surface energies, cleavage and equilibrium shape: BaReMo5, polymorph F1

BaReMo5 is treated as an alloy, with no charges.

## Set-up

The slabs are cut from F1-1, the ordering of polymorph F1 that stands for the most weight at 300 K, 65%. Miller indices refer to the conventional P4mm cell with a = 4.424, b = 4.424 and c = 46.574 Å, α = 90.0°, β = 90.0° and γ = 90.0°.

A face's energy γ is what it costs to make a unit of its area, found from a slab with two faces: γ = (E_slab − N e_crystal)/2A, where the slab has N atoms and A is the area of one side. It sets which faces a crystal shows, where it cleaves, and how much small particles or thin films pay for their surface.

The many faces and cuts are ranked first in PET-MAD, an open machine-learned potential trained on r²SCAN, with the D3 dispersion correction added. D3 alone treats Mo as Ag and Re as Au. The faces tried are the lattice's densest planes and those whose planes of atoms lie furthest apart. Each is cut between every two planes of atoms, through a plane whose atoms can be shared between the two sides, and along the path that breaks the weakest bonds, which needn't be flat. Every slab has the crystal's own composition. The lowest cuts are relaxed with their middle held, first in their own symmetry and then after a random shake of 0.1 Å.

## The ranking in PET-MAD

| Face | Spacing of lattice planes (Å) | Widest empty space between planes of atoms (Å) | Faces of its kind, with their opposites |
| --- | --- | --- | --- |
| (001) | 46.57 | 3.27 | 2 |
| (100) | 4.42 | 2.21 | 4 |
| (101) | 4.41 | 0.15 | 8 |
| (102) | 4.35 | 0.19 | 8 |
| (103) | 4.25 | 0.38 | 8 |
| (104) | 4.14 | 0.18 | 8 |
| (105) | 4.00 | 0.59 | 8 |
| (106) | 3.84 | 0.31 | 8 |
| (107) | 3.68 | 0.22 | 8 |
| (108) | 3.52 | 0.16 | 8 |
| (110) | 3.13 | 1.56 | 4 |
| (210) | 1.98 | 0.99 | 8 |
| (1 0 15) | 2.54 | 0.97 | 8 |

(210) gave no usable slab, being too large or rejected as below.

For the cuts that were relaxed the program returned the following, with energies in J/m². Each relaxation has at most 90 steps, and a shake is kept only if it gains over 0.02 J/m² and 4%. A result is rejected if an atom moves over 3 Å, atoms come too close, the slab swells by 2.4 Å or its surface energy falls below −0.03 J/m², which may also drop a real reconstruction. Broken bonds are counted for one surface cell, whose area is given. A bond's cutoff is put in the widest gap among that pair's distances in the crystal, between 1.15 and 1.4 times the shortest, which gives 5.51 Å for Ba–Ba, 4.62 Å for Ba–Mo, 4.75 Å for Ba–Re, 3.46 Å for Mo–Mo and 3.38 Å for Mo–Re.

| Face | Atoms | Area (Å²) | Like sides | Broken bonds | Largest move (Å) | As cut | Relaxed | Shaken |
| --- | --- | --- | --- | --- | --- | --- | --- | --- |
| (001) | 42 | 19.6 | no | 1 Ba–Re, 4 Ba–Ba | 0.19 | 0.293 | 0.285 | 0.285 |
| (001) | 42 | 19.6 | no | 1 Ba–Re, 4 Ba–Ba | 0.18 | 0.301 | 0.294 | 0.294 |
| (001) | 42 | 19.6 | no | 4 Ba–Ba | 0.19 | 0.359 | 0.356 | 0.347 |
| (001) | 42 | 19.6 | no | 4 Ba–Ba | 0.60 | 0.372 | 0.367 | 0.367 |
| (1 0 15) | 168 | 358.7 | no | 10 Ba–Re, 28 Ba–Ba, 6 Ba–Mo, 98 Mo–Mo, 34 Mo–Re | 0.90 | 2.381 | 2.163 | 2.163 |
| (101) | 126 | 207.0 | no | 16 Ba–Ba, 4 Ba–Re, 18 Mo–Re, 50 Mo–Mo, 2 Ba–Mo | 2.52 | 2.286 | 2.163 (cut to 40 steps, as more were rejected) | rejected |
| (100) | 126 | 206.1 | no | 50 Mo–Mo, 18 Mo–Re, 2 Ba–Mo, 16 Ba–Ba, 4 Ba–Re | 1.67 | 2.294 | 2.171 (cut to 40 steps, as more were rejected) | rejected |
| (102) | 126 | 209.7 | no | 4 Ba–Re, 2 Ba–Mo, 16 Ba–Ba, 50 Mo–Mo, 18 Mo–Re | 1.21 | 2.259 | 2.176 | 2.176 |
| (101) | 126 | 207.0 | no | 54 Mo–Mo, 18 Mo–Re, 16 Ba–Ba, 4 Ba–Re, 2 Ba–Mo | 1.69 | 2.378 | 2.234 (cut to 40 steps, as more were rejected) | rejected |
| (1 0 15) | 168 | 358.7 | no | 103 Mo–Mo, 34 Mo–Re, 9 Ba–Re, 4 Ba–Mo, 28 Ba–Ba | 0.98 | 2.516 | 2.251 | 2.250 |
| (102) | 126 | 209.7 | no | 18 Mo–Re, 58 Mo–Mo, 4 Ba–Re, 2 Ba–Mo, 16 Ba–Ba | 1.31 | 2.447 | 2.272 | rejected |
| (108) | 126 | 258.8 | no | 6 Ba–Mo, 78 Mo–Mo, 22 Mo–Re, 8 Ba–Re, 16 Ba–Ba | 0.89 | 2.518 | 2.289 | 2.289 |
| (108) | 126 | 258.8 | no | 6 Ba–Mo, 78 Mo–Mo, 22 Mo–Re, 8 Ba–Re, 16 Ba–Ba | 0.93 | 2.519 | 2.290 | 2.290 |
| (107) | 126 | 247.5 | no | 7 Ba–Re, 27 Mo–Re, 69 Mo–Mo, 4 Ba–Mo, 16 Ba–Ba | 0.91 | 2.552 | 2.296 | 2.296 |
| (107) | 126 | 247.5 | no | 4 Ba–Mo, 69 Mo–Mo, 27 Mo–Re, 7 Ba–Re, 16 Ba–Ba | 0.87 | 2.551 | 2.297 | 2.297 |
| (103) | 126 | 214.3 | no | 61 Mo–Mo, 19 Mo–Re, 5 Ba–Re, 2 Ba–Mo, 16 Ba–Ba | 1.02 | 2.501 | 2.298 | 2.298 |
| (103) | 126 | 214.3 | no | 61 Mo–Mo, 19 Mo–Re, 16 Ba–Ba, 5 Ba–Re, 2 Ba–Mo | 0.98 | 2.511 | 2.308 | 2.308 |
| (105) | 126 | 228.1 | no | 4 Ba–Mo, 66 Mo–Mo, 22 Mo–Re, 16 Ba–Ba, 7 Ba–Re | 0.83 | 2.562 | 2.315 | 2.315 |
| (105) | 126 | 228.1 | no | 20 Mo–Re, 68 Mo–Mo, 16 Ba–Ba, 6 Ba–Re, 4 Ba–Mo | 1.13 | 2.571 | 2.320 (cut to 15 steps, as more were rejected) | rejected |
| (104) | 126 | 220.4 | no | 63 Mo–Mo, 21 Mo–Re, 6 Ba–Re, 16 Ba–Ba, 2 Ba–Mo | 0.60 | 2.568 | 2.322 | 2.322 |
| (106) | 126 | 237.2 | no | 72 Mo–Mo, 24 Mo–Re, 2 Ba–Mo, 5 Ba–Re, 16 Ba–Ba | 1.16 | 2.610 | 2.337 (cut to 15 steps, as more were rejected) | rejected |
| (104) | 126 | 220.4 | no | 21 Mo–Re, 16 Ba–Ba, 5 Ba–Re, 4 Ba–Mo, 63 Mo–Mo | 1.15 | 2.569 | 2.339 (cut to 15 steps, as more were rejected) | rejected |
| (106) | 126 | 237.2 | no | 8 Ba–Re, 16 Ba–Ba, 6 Ba–Mo, 70 Mo–Mo, 22 Mo–Re | 0.89 | 2.607 | 2.360 | 2.360 |
| (110) | 126 | 291.4 | no | 74 Mo–Mo, 28 Mo–Re, 4 Ba–Mo, 4 Ba–Re, 22 Ba–Ba | 2.23 | 2.683 | 2.407 | 2.406 |

A face's best cut is its lowest, though a tie within 5% goes to one with like sides, and then to the one with fewest atoms. The whole ranking took 8 minutes on a machine with 16 CPU cores.

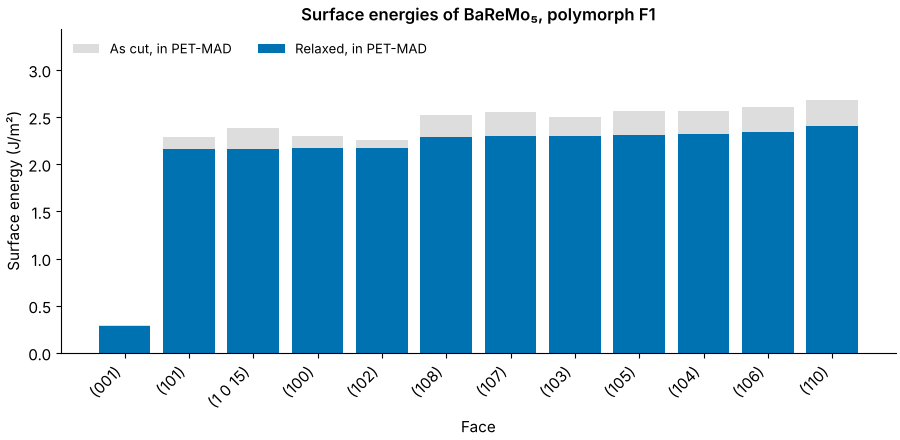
The energy of each face's best cut, before and after relaxing in PET-MAD.

## The equilibrium shape

By Wulff's construction, the shape of least surface energy for its volume has each face at a distance from the centre in proportion to its γ. A face whose plane lies outside the others' doesn't appear. Where a slab's sides differ, both get their mean energy.

| Face | γ (J/m²) | Share of the area |
| --- | --- | --- |
| (001) | 0.285 | 80% |
| (101) | 2.163 | 13% |
| (1 0 15) | 2.163 | none |
| (100) | 2.171 | 1% |
| (102) | 2.176 | none |
| (108) | 2.289 | none |
| (107) | 2.296 | none |
| (103) | 2.298 | none |
| (105) | 2.315 | none |
| (104) | 2.322 | none |
| (106) | 2.337 | none |
| (110) | 2.407 | 7% |

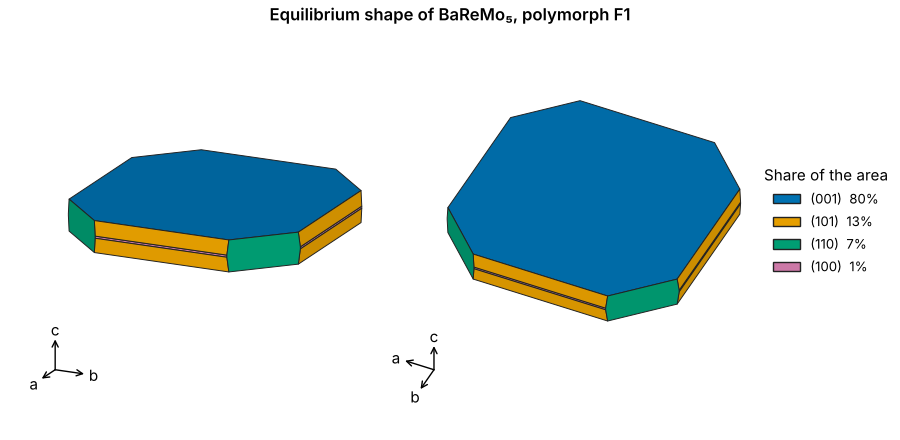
The equilibrium shape by Wulff's construction from PET-MAD's surface energies, seen from two directions. Faces that symmetry makes equal share a colour with their opposites, and the arrows are the cell's edges. It lacks (210), which gave no usable slab.

The mean over the area is Σ share × γ = 0.686 J/m², and the faces' spread about it is 116% of that. With the distances in units of γ, the shape has an area of 42.32 and a volume of 9.68, so its shape factor A/V^(2/3) is 9.32, against (36π)^(1/3) = 4.84 for a sphere. The crystal has 21.71 Å³ an atom, so a particle whose volume is that of a cube of side L has a surface energy per atom of 42.82 meV/Å² × 9.32 × 21.71 Å³/L, which is 173 meV for 5 nm, 43 meV for 20 nm and 9 meV for 100 nm.

## The slabs' thickness

Low cuts are relaxed again in PET-MAD, and then with more repeats and a deeper skin of free atoms. They aren't shaken, so they can lie above the ranking's values. It returned:

| Face | Atoms | Thickness (Å) | Energy (eV) | Crystal's energy per atom (eV) | γ (J/m²) |
| --- | --- | --- | --- | --- | --- |
| (001) | 42 | 43.59 | −445.4439 | −10.622404 | 0.2852 |
| (001) | 84 | 90.16 | −891.5858 | −10.622404 | 0.2849 |
| (001) | 126 | 136.73 | −1337.7261 | −10.622404 | 0.2851 |

## Result

No slab of F1-1 was finished in DFT. In PET-MAD the lowest face is (001) at 0.29 J/m². Its cut breaks 1 Ba–Re bond and 4 Ba–Ba bonds in each surface cell. Making two such faces takes 2γ = 0.57 J/m², or 36 meV/Å². In PET-MAD the 12 faces run from 0.29 to 2.41 J/m².

By PET-MAD's energies the equilibrium crystal has the most area on (001) (80% of its area), (101) (13%) and (110) (7%), with a mean of 0.69 J/m².

## Limits

The faces are clean, in vacuum and at 0 K, and have the crystal's own composition. A rearrangement that one shake missed, a reconstruction in a larger cell, another termination or adsorbed molecules could lower them. F1-345, which stands for 33% of the weight at 300 K, has no slab in DFT. The shape lacks (210), which gave no usable slab and might take a share of it. In PET-MAD an atom moves over 2 Å on (101) and (110), which may be a reaction. DFT didn't check that, and the ranking depends on it. (001) has no DFT value, since its run didn't finish. PET-MAD's values have no error bar. Spin–orbit coupling is left out, though it is strong in Re.
